# Piezoelectricity, polarisation and second harmonics: K3CrB2O6, polymorph S2

The nominal charges in K3CrB2O6 are K +1, Cr +3, B +3 and O -2.

## Strained cells

The point group m has no inversion centre, so a strain can polarise the crystal. The relaxed cell was strained in each of the six ways, in both senses, with the atoms held at their fractional places. Each cell gave its polarisation as a Berry phase, its stress and its forces, in r²SCAN+rVV10 with a Hubbard U of 3.67 eV on Cr in our DFT code, on a mesh of 5×5×3 k-points. Shears are engineering strains, and a positive stress is a tension. The phases are along the cell's three vectors, in cycles, and only their changes mean anything. For each cell our DFT code printed the axis, the mesh, and the electronic, ionic and total phases, and returned the stress in GPa, as xx, yy, zz, yz, xz and xy, and the forces in eV/Å:

```
strain xx +1%
b1 5×5×3 0.06908910 83.37922455 83.44831365
b2 5×5×3 0.68726937 82.35747070 83.04474008
b3 5×5×3 -0.00000006 83.00000000 82.99999994
stress 1.9053 0.7349 0.6386 0.0000 -0.0050 0.0000
B1 0.00698 -0.08501 -0.05446
B2 0.00698 0.08501 -0.05446
B3 -0.07326 -0.09947 -0.02340
B4 -0.07325 0.09947 -0.02340
O1 -0.20830 -0.11645 -0.10738
O2 0.24934 0.01807 0.15618
O3 -0.03925 -0.00050 0.00648
O4 -0.03925 0.00050 0.00648
O5 0.24935 -0.01807 0.15618
O6 -0.20830 0.11645 -0.10738
O7 0.32661 -0.12919 -0.11623
O8 -0.26626 0.00118 0.14172
O9 -0.00187 -0.02791 0.01234
O10 -0.00186 0.02791 0.01234
O11 -0.26626 -0.00118 0.14172
O12 0.32661 0.12920 -0.11623
K1 0.00865 0.01014 0.00185
K2 -0.00212 -0.00790 0.00059
K3 -0.00212 0.00789 0.00059
K4 -0.01100 0.00437 -0.01338
K5 0.00865 -0.01014 0.00185
K6 -0.01100 -0.00438 -0.01338
Cr1 0.01047 -0.00204 -0.00429
Cr2 0.01047 0.00203 -0.00429

strain xx -1%
b1 5×5×3 0.06450102 83.37922454 83.44372557
b2 5×5×3 0.68120471 82.35747070 83.03867541
b3 5×5×3 -0.00000001 83.00000000 82.99999999
stress -2.0081 -0.7817 -0.6750 0.0000 0.0110 0.0000
B1 -0.00843 0.09149 0.05684
B2 -0.00843 -0.09149 0.05685
B3 0.08630 0.11005 0.02254
B4 0.08631 -0.11005 0.02253
O1 0.21541 0.12061 0.11520
O2 -0.25722 -0.01875 -0.16686
O3 0.04011 0.00040 -0.00702
O4 0.04011 -0.00040 -0.00702
O5 -0.25722 0.01875 -0.16686
O6 0.21541 -0.12061 0.11520
O7 -0.34371 0.13883 0.12405
O8 0.27735 -0.00138 -0.14944
O9 0.00005 0.02833 -0.01418
O10 0.00005 -0.02832 -0.01418
O11 0.27736 0.00138 -0.14944
O12 -0.34371 -0.13883 0.12405
K1 -0.00817 -0.01169 -0.00154
K2 0.00251 0.01008 -0.00128
K3 0.00251 -0.01008 -0.00128
K4 0.01103 -0.00342 0.01559
K5 -0.00817 0.01169 -0.00155
K6 0.01103 0.00342 0.01559
Cr1 -0.01525 0.00260 0.00610
Cr2 -0.01524 -0.00261 0.00611

strain yy +1%
b1 5×5×3 0.06263919 83.37922455 83.44186375
b2 5×5×3 0.68002040 82.35747070 83.03749111
b3 5×5×3 -0.00000005 83.00000000 82.99999995
stress 0.7262 2.8849 0.6747 0.0000 0.0166 0.0000
B1 0.06388 0.10400 0.05625
B2 0.06388 -0.10400 0.05625
B3 0.01549 0.07663 0.03065
B4 0.01549 -0.07663 0.03065
O1 -0.12435 -0.18034 -0.01023
O2 0.06815 0.01708 0.05405
O3 -0.01193 -0.35363 -0.16318
O4 -0.01193 0.35363 -0.16318
O5 0.06815 -0.01707 0.05405
O6 -0.12435 0.18033 -0.01023
O7 0.11124 -0.05130 -0.01804
O8 -0.07283 -0.04436 0.08923
O9 -0.07333 -0.35885 -0.14793
O10 -0.07333 0.35885 -0.14793
O11 -0.07283 0.04435 0.08923
O12 0.11125 0.05130 -0.01804
K1 0.01745 0.01017 0.02455
K2 0.00983 0.00350 0.00525
K3 0.00983 -0.00350 0.00525
K4 -0.00604 0.00612 -0.01108
K5 0.01745 -0.01017 0.02455
K6 -0.00603 -0.00612 -0.01108
Cr1 0.00243 0.03866 0.09049
Cr2 0.00242 -0.03865 0.09049

strain yy -1%
b1 5×5×3 0.07098314 83.37922455 83.45020769
b2 5×5×3 0.68846351 82.35747070 83.04593421
b3 5×5×3 -0.00000006 83.00000000 82.99999994
stress -0.7906 -3.0346 -0.7233 0.0000 -0.0167 0.0000
B1 -0.07159 -0.12503 -0.07092
B2 -0.07160 0.12504 -0.07092
B3 -0.01806 -0.10047 -0.04059
B4 -0.01806 0.10047 -0.04059
O1 0.13559 0.18665 0.01373
O2 -0.07270 -0.02213 -0.05545
O3 0.01375 0.38133 0.17841
O4 0.01375 -0.38133 0.17842
O5 -0.07269 0.02213 -0.05545
O6 0.13559 -0.18666 0.01373
O7 -0.11817 0.04701 0.02191
O8 0.08049 0.04243 -0.09086
O9 0.08176 0.38651 0.16174
O10 0.08176 -0.38651 0.16173
O11 0.08050 -0.04244 -0.09086
O12 -0.11816 -0.04701 0.02191
K1 -0.01790 -0.00958 -0.02576
K2 -0.01142 -0.00497 -0.00634
K3 -0.01142 0.00497 -0.00634
K4 0.00507 -0.00580 0.01149
K5 -0.01790 0.00958 -0.02576
K6 0.00507 0.00580 0.01149
Cr1 -0.00683 -0.04363 -0.09735
Cr2 -0.00684 0.04363 -0.09736

strain zz +1%
b1 5×5×3 0.06928964 83.37922455 83.44851420
b2 5×5×3 0.68666453 82.35747070 83.04413523
b3 5×5×3 -0.00000006 83.00000000 82.99999994
stress 0.6352 0.6833 1.4724 0.0000 0.0842 0.0000
B1 -0.04390 -0.01912 -0.04328
B2 -0.04390 0.01911 -0.04327
B3 0.05276 -0.00115 -0.03815
B4 0.05275 0.00114 -0.03815
O1 -0.05013 0.00755 -0.11381
O2 0.12196 -0.05625 0.07861
O3 -0.06086 -0.04552 0.00446
O4 -0.06086 0.04552 0.00446
O5 0.12196 0.05625 0.07861
O6 -0.05013 -0.00755 -0.11380
O7 0.04524 0.05303 -0.04710
O8 -0.09254 -0.06022 0.07580
O9 0.05155 -0.04913 0.05396
O10 0.05155 0.04913 0.05396
O11 -0.09254 0.06022 0.07581
O12 0.04524 -0.05302 -0.04710
K1 -0.02390 0.01029 -0.00966
K2 0.01031 0.01134 -0.00588
K3 0.01031 -0.01134 -0.00588
K4 -0.00592 0.01860 0.00849
K5 -0.02391 -0.01029 -0.00966
K6 -0.00592 -0.01860 0.00849
Cr1 -0.00455 -0.00820 0.03654
Cr2 -0.00455 0.00819 0.03654

strain zz -1%
b1 5×5×3 0.06430391 83.37922454 83.44352845
b2 5×5×3 0.68179330 82.35747070 83.03926400
b3 5×5×3 -0.00000004 83.00000000 82.99999996
stress -0.6784 -0.7142 -1.5704 0.0000 -0.1005 0.0000
B1 0.04856 0.01918 0.04436
B2 0.04856 -0.01918 0.04436
B3 -0.05549 0.00118 0.03915
B4 -0.05549 -0.00118 0.03914
O1 0.05430 -0.01334 0.12105
O2 -0.12610 0.05949 -0.07843
O3 0.06365 0.04707 -0.00713
O4 0.06365 -0.04707 -0.00713
O5 -0.12609 -0.05948 -0.07843
O6 0.05431 0.01335 0.12105
O7 -0.04684 -0.05847 0.04442
O8 0.09650 0.06239 -0.07303
O9 -0.05675 0.04772 -0.06209
O10 -0.05675 -0.04771 -0.06209
O11 0.09651 -0.06238 -0.07303
O12 -0.04684 0.05848 0.04442
K1 0.02543 -0.01247 0.01217
K2 -0.01110 -0.01318 0.00618
K3 -0.01110 0.01317 0.00618
K4 0.00599 -0.01910 -0.01033
K5 0.02543 0.01247 0.01216
K6 0.00598 0.01909 -0.01032
Cr1 0.00185 0.00893 -0.03631
Cr2 0.00186 -0.00894 -0.03631

strain yz +2%
b1 5×5×3 0.06323086 83.37922454 83.44245540
b2 5×5×3 0.68418906 82.35747070 83.04165976
b3 5×5×3 0.00706188 83.00000000 83.00706188
stress -0.0252 -0.0498 -0.0278 1.5925 0.0004 0.0090
B1 -0.06600 0.10711 -0.03464
B2 0.06753 0.12296 0.03262
B3 0.12246 0.06317 -0.02133
B4 -0.13202 0.07291 0.02342
O1 -0.04469 -0.07973 0.00225
O2 -0.06762 0.15820 -0.08295
O3 -0.09744 -0.30699 -0.11790
O4 0.10768 -0.32312 0.12241
O5 0.05965 0.15569 0.07783
O6 0.05108 -0.06832 0.00928
O7 0.00204 -0.08820 0.08691
O8 0.10628 0.22537 -0.12165
O9 0.02298 -0.28905 -0.11704
O10 -0.02697 -0.30548 0.11439
O11 -0.09674 0.21426 0.11593
O12 -0.00761 -0.07528 -0.07836
K1 0.01106 0.06051 0.02057
K2 0.03219 0.01067 0.02666
K3 -0.03263 0.01073 -0.02498
K4 0.02579 -0.02718 0.03631
K5 -0.00948 0.05791 -0.02046
K6 -0.02559 -0.02437 -0.03850
Cr1 0.00092 0.16567 -0.02841
Cr2 -0.00286 0.16258 0.01763

strain yz -2%
b1 5×5×3 0.07029278 83.37922455 83.44951733
b2 5×5×3 0.68418904 82.35747070 83.04165974
b3 5×5×3 -0.00706193 83.00000000 82.99293807
stress -0.0252 -0.0498 -0.0278 -1.5925 0.0004 -0.0090
B1 0.06753 -0.12296 0.03262
B2 -0.06601 -0.10711 -0.03464
B3 -0.13201 -0.07291 0.02342
B4 0.12246 -0.06317 -0.02133
O1 0.05108 0.06832 0.00928
O2 0.05965 -0.15568 0.07784
O3 0.10768 0.32312 0.12241
O4 -0.09744 0.30699 -0.11790
O5 -0.06761 -0.15819 -0.08295
O6 -0.04468 0.07973 0.00225
O7 -0.00761 0.07529 -0.07836
O8 -0.09674 -0.21425 0.11593
O9 -0.02697 0.30548 0.11440
O10 0.02298 0.28905 -0.11704
O11 0.10628 -0.22537 -0.12165
O12 0.00204 0.08821 0.08691
K1 -0.00948 -0.05792 -0.02046
K2 -0.03263 -0.01074 -0.02498
K3 0.03219 -0.01068 0.02666
K4 -0.02559 0.02437 -0.03850
K5 0.01106 -0.06051 0.02057
K6 0.02579 0.02718 0.03631
Cr1 -0.00286 -0.16259 0.01763
Cr2 0.00092 -0.16568 -0.02841

strain xz +2%
b1 5×5×3 0.07234517 83.37922454 83.45156972
b2 5×5×3 0.68593897 82.35747070 83.04340967
b3 5×5×3 -0.00000004 83.00000000 82.99999996
stress -0.0541 0.0157 0.1559 0.0000 1.5122 0.0000
B1 -0.09772 -0.07300 -0.08034
B2 -0.09772 0.07299 -0.08033
B3 -0.04501 0.12569 0.10773
B4 -0.04502 -0.12569 0.10774
O1 -0.25810 -0.03562 -0.14153
O2 0.31446 -0.10384 0.29986
O3 0.01668 -0.10084 -0.13259
O4 0.01669 0.10085 -0.13259
O5 0.31446 0.10385 0.29986
O6 -0.25809 0.03562 -0.14153
O7 -0.27365 -0.02248 0.13830
O8 0.31211 0.14992 -0.24043
O9 0.02432 0.01905 0.10057
O10 0.02432 -0.01905 0.10057
O11 0.31211 -0.14991 -0.24043
O12 -0.27365 0.02248 0.13830
K1 0.00953 0.01629 -0.04954
K2 0.00318 0.03525 0.01804
K3 0.00318 -0.03525 0.01804
K4 -0.01884 0.03961 -0.01157
K5 0.00953 -0.01629 -0.04954
K6 -0.01884 -0.03962 -0.01157
Cr1 0.01302 0.07399 -0.00852
Cr2 0.01303 -0.07400 -0.00851

strain xz -2%
b1 5×5×3 0.06111787 83.37922455 83.44034242
b2 5×5×3 0.68225642 82.35747070 83.03972713
b3 5×5×3 -0.00000003 83.00000000 82.99999997
stress -0.0227 -0.0510 -0.2133 0.0000 -1.5324 0.0000
B1 0.11838 0.08165 0.09594
B2 0.11838 -0.08165 0.09594
B3 0.03397 -0.11644 -0.09700
B4 0.03397 0.11644 -0.09699
O1 0.27020 0.03248 0.14950
O2 -0.34303 0.11258 -0.32031
O3 -0.01216 0.09948 0.12965
O4 -0.01216 -0.09948 0.12965
O5 -0.34303 -0.11257 -0.32031
O6 0.27021 -0.03247 0.14950
O7 0.26328 0.01954 -0.13599
O8 -0.29206 -0.13931 0.22836
O9 -0.03028 -0.02136 -0.10893
O10 -0.03027 0.02136 -0.10893
O11 -0.29206 0.13931 0.22836
O12 0.26328 -0.01953 -0.13599
K1 -0.00580 -0.01469 0.04907
K2 -0.00390 -0.03566 -0.01941
K3 -0.00390 0.03565 -0.01941
K4 0.01760 -0.04067 0.01156
K5 -0.00580 0.01469 0.04907
K6 0.01760 0.04067 0.01156
Cr1 -0.01620 -0.07166 0.01757
Cr2 -0.01620 0.07165 0.01757

strain xy +2%
b1 5×5×3 0.06462857 83.37922455 83.44385312
b2 5×5×3 0.68410389 82.35747070 83.04157460
b3 5×5×3 0.00433557 83.00000000 83.00433557
stress -0.0647 -0.0639 -0.0228 0.0092 0.0022 1.8836
B1 -0.19256 0.16017 -0.07193
B2 0.17582 0.13558 0.06891
B3 -0.21243 0.02482 0.12187
B4 0.22944 0.00913 -0.12044
O1 -0.23055 -0.30267 -0.00334
O2 0.02645 0.20039 -0.11638
O3 -0.03707 -0.05329 -0.11205
O4 0.04355 -0.05036 0.11207
O5 -0.03800 0.20930 0.10916
O6 0.25039 -0.32360 0.01470
O7 -0.25538 0.32646 -0.04157
O8 0.00556 -0.23181 0.14117
O9 -0.10150 -0.14214 0.02554
O10 0.10420 -0.14657 -0.02468
O11 0.01252 -0.22338 -0.15028
O12 0.23321 0.31215 0.04943
K1 0.02119 0.02744 0.00314
K2 -0.01856 0.02320 0.02774
K3 0.01824 0.02453 -0.02890
K4 0.00615 -0.01594 0.02993
K5 -0.02570 0.03025 -0.00529
K6 -0.00666 -0.01740 -0.02689
Cr1 0.00970 0.01132 -0.00151
Cr2 -0.01800 0.01242 -0.00039

strain xy -2%
b1 5×5×3 0.06896417 83.37922455 83.44818872
b2 5×5×3 0.68410385 82.35747070 83.04157455
b3 5×5×3 -0.00433565 83.00000000 82.99566435
stress -0.0647 -0.0638 -0.0228 -0.0091 0.0022 -1.8836
B1 0.17582 -0.13558 0.06891
B2 -0.19256 -0.16016 -0.07192
B3 0.22943 -0.00913 -0.12044
B4 -0.21243 -0.02482 0.12187
O1 0.25038 0.32360 0.01469
O2 -0.03800 -0.20930 0.10916
O3 0.04355 0.05036 0.11207
O4 -0.03707 0.05329 -0.11205
O5 0.02645 -0.20039 -0.11638
O6 -0.23055 0.30266 -0.00333
O7 0.23321 -0.31215 0.04943
O8 0.01251 0.22338 -0.15028
O9 0.10420 0.14657 -0.02467
O10 -0.10150 0.14214 0.02553
O11 0.00556 0.23181 0.14117
O12 -0.25538 -0.32646 -0.04157
K1 -0.02570 -0.03026 -0.00529
K2 0.01824 -0.02453 -0.02890
K3 -0.01856 -0.02320 0.02774
K4 -0.00666 0.01740 -0.02689
K5 0.02118 -0.02744 0.00314
K6 0.00615 0.01594 0.02993
Cr1 -0.01799 -0.01242 -0.00039
Cr2 0.00969 -0.01132 -0.00152
```

A change of one cycle is a polarisation of one electron's charge times that vector over the volume. For the strain yz the phases change by -0.00706, 0.00000, 0.01412 over 4%. Multiplying by the unstrained vectors, dividing by 320.71 Å³ and by the strain, and taking 1 e/Å² as 16.022 C/m² gives 0.000, -0.152, 0.000 C/m² along x, y and z. Here and below a 3×6 matrix has the polarisation along x, y and z as rows and the strains xx, yy, zz, yz, xz and xy as columns. With the atoms held, and averaged over the symmetry, the piezoelectric tensor e in C/m² is:

```
 0.027  -0.068   0.042   0.000   0.073   0.000
 0.000   0.000   0.000  -0.152   0.000  -0.093
 0.093  -0.129   0.074   0.000   0.028   0.000
```

Real atoms don't stay put. The strain's forces on them, Λ, shift them by Φ⁻¹Λ, where Φ is the force constants, and the Born charges turn those shifts into a polarisation. The shifts, in Å for a strain of 1, are the following for one atom of each site, along x, y and z:

| Site | xx | yy | zz | yz | xz | xy |
| --- | --- | --- | --- | --- | --- | --- |
| B1 | 0.22 -0.03 0.35 | -0.99 0.89 -2.89 | -0.01 0.94 -1.49 | -0.38 -0.02 -0.63 | -0.07 -0.45 0.66 | -0.26 0.07 -0.34 |
| B3 | -0.20 0.46 -0.07 | 0.45 -2.65 1.67 | 0.20 -0.96 1.17 | 0.36 0.05 -0.28 | 0.24 0.40 -0.25 | 0.53 0.02 -0.17 |
| O1 | -0.17 -0.30 -0.04 | 0.79 -3.48 -2.87 | 0.60 -1.45 -2.12 | 0.32 -0.18 0.49 | -0.75 0.97 0.54 | 0.22 -0.76 0.28 |
| O2 | 0.79 0.52 0.84 | -1.27 1.77 -1.28 | 0.30 -0.81 -1.09 | -0.21 0.78 1.28 | 0.23 0.08 1.04 | 0.30 0.92 0.28 |
| O3 | -0.33 0.05 0.38 | -3.08 0.78 -4.91 | -0.87 0.71 -1.29 | -1.22 -0.75 0.08 | 0.49 -0.36 0.31 | -0.09 -0.01 -0.45 |
| O7 | 0.60 -0.80 -0.19 | 1.13 3.10 2.18 | 0.40 1.43 0.87 | -0.20 0.01 0.31 | -0.44 -1.12 -0.44 | -0.74 1.03 -0.73 |
| O8 | -1.21 -0.15 -0.12 | 0.80 1.78 1.87 | 0.10 0.12 1.05 | -0.15 0.39 0.24 | 0.40 0.01 -0.63 | -0.08 -1.06 0.46 |
| O9 | 0.22 0.31 0.12 | -1.18 -3.17 1.01 | 0.16 -1.37 1.85 | 0.68 -0.40 -0.31 | 0.98 0.02 0.26 | 1.04 -0.06 -0.67 |
| K1 | -0.08 -0.32 -0.25 | 2.41 2.28 3.12 | -1.33 2.26 0.88 | 0.44 0.21 0.43 | -0.69 -0.50 -1.50 | 0.83 0.00 0.31 |
| K2 | 0.60 -0.48 0.26 | 0.67 1.33 -1.60 | 0.32 1.61 -1.28 | 0.64 -0.13 0.94 | -0.21 0.47 1.05 | -0.63 0.18 0.91 |
| K4 | -0.42 0.84 -1.43 | 0.39 -1.00 3.91 | 0.02 -0.97 1.35 | 0.23 -0.32 1.65 | -0.38 0.76 -1.21 | 0.18 -0.43 1.70 |
| Cr1 | -0.01 0.11 0.16 | -0.13 -0.41 -0.22 | 0.13 -0.36 0.09 | -0.06 0.36 0.30 | 0.19 0.34 0.17 | 0.07 0.11 0.31 |

They add this to e, in C/m²:

```
-0.015   0.608  -0.183   0.000  -0.224   0.000
 0.000   0.000   0.000   0.244   0.000   0.069
-0.280   1.158   0.166   0.000  -0.262   0.000
```

So the whole tensor is:

```
 0.012   0.540  -0.142   0.000  -0.151   0.000
 0.000   0.000   0.000   0.093   0.000  -0.024
-0.187   1.029   0.240   0.000  -0.234   0.000
```

Its largest entry has a size of 1.03 ± 0.02 C/m². Worked out again, it changes by 0.015 with every frequency raised by 0.15%, as the tests moved the first frozen mode, with its noise added in quadrature.

The same shifts lower the elastic constants by ΛᵀΦ⁻¹Λ/V, from a mean of 214.6 GPa for C₁₁, C₂₂ and C₃₃ with the atoms held to 97.3. At zero field, in GPa, they are:

```
 90.5   49.2   40.7    0.0   -1.9    0.0
 49.2  110.4   35.1    0.0   13.4    0.0
 40.7   35.1   91.1    0.0    5.4    0.0
  0.0    0.0    0.0   34.0    0.0   -5.1
 -1.9   13.4    5.4    0.0   23.4    0.0
  0.0    0.0    0.0   -5.1    0.0   33.7
```

The response to a stress is d = e C⁻¹, in pC/N:

```
 -3.64    8.70   -2.62    0.00  -11.14    0.00
  0.00    0.00    0.00    2.67    0.00   -0.32
-13.07   16.68    3.32    0.00  -21.37    0.00
```

Over all directions, the largest longitudinal coefficient, the charge on two faces for a force across them, is 17.5 ± 0.8 pC/N, along (-0.76, 0.01, -0.65). Worked out again, it changes by 0.77 with every frequency raised by 0.15%, as the tests moved the first frozen mode, with its noise added in quadrature. The strained cells' mesh, cutoff and step weren't tested, and aren't in these error bars. In Kelvin's form, which doubles the shear constants, the lowest eigenvalue of the elastic constants is 32.0 GPa.

The log of the vibrations tells of the spins and the U.

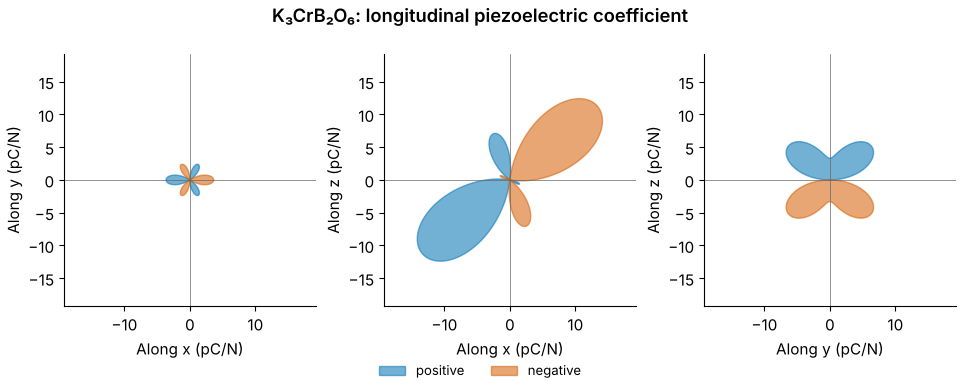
The longitudinal piezoelectric coefficient of polymorph S2 of K3CrB2O6 in the three Cartesian planes. The distance from the centre is its size along that direction, and the colour its sign. A plane that looks empty has almost none.

## Polarisation

The point group m is polar. A polarisation has a meaning only against a non-polar reference, and the nearest centrosymmetric arrangement that was found in this cell needs an atom to move by 0.85 Å, so none is given.

## Second harmonics

The second-harmonic coefficients weren't calculated in these runs, since third-order perturbation theory was used only without spin.

The error bars are numerical, and rounded up. They leave out the functional's own error, which is usually the larger, and all effects of temperature.

These are this log's own runs. The modes and the unstrained crystal's tensors are from those of the earlier logs, whose wall times name their builds.

```
Our DFT code, r²SCAN+rVV10+U with spin, the stress and forces of a strained cell: 24 atoms (Cc at rest), 5×5×3 k-points, 500 eV, 21 s (median of 12 runs) on one NVIDIA H100 GPU
```

## Limits

All values are at 0 K, for a single domain.
